# The electronic structure of Ce3Sc5Al8O24, state by state

The nominal charges in Ce3Sc5Al8O24 are Ce +3, Sc +3, Al +3 and O -2. A search with a learned interatomic potential found its low states, of which a few were chosen to stand for the rest. The states were relaxed in DFT (VASP 6.6.1, r²SCAN+rVV10, PAW, a cutoff of 600 eV, no spin-orbit coupling and no U), keeping their symmetry. They were picked by the potential's energies, as the lowest states of the close polymorphs and of some unlike ones, with samples of the orderings, so some low states are left out. The relaxations used a coarser k-mesh than the final energies and bands. Spins started parallel, so other magnetic orders weren't tried here. A structure is given by its space group, its conventional cell in Å and degrees, and one atom of each site, with its Wyckoff position and fractional coordinates. Wave vectors and meshes refer to the primitive cell that was calculated, which isn't always the one printed. An atom's neighbours are those within 1.2 times the distance of its nearest, with each distance scaled by the two atoms' covalent radii, and any within the sum of those radii.

F1-2, an ordering of polymorph F1, has 40 atoms in the cell that was calculated.
Its relaxation, from the learned potential's structure, with the volume in Å³/atom, the pressure in GPa, the largest force in eV/Å and the energy in meV/atom above the last step's:
12.005 +0.63 0.240 +0.48
12.039 -0.06 0.037 0.00
Relaxed:
P1; a 6.744, b 7.926, c 9.330, α 101.6, β 98.6, γ 92.5
Ce 0.810 0.208 0.018
Ce 0.602 0.582 0.182
Ce 0.180 0.777 0.970
Sc 0.401 0.414 0.818
Sc 0.404 0.935 0.335
Sc 0.814 0.741 0.534
Sc 0.591 0.072 0.666
Sc 0.211 0.273 0.482
Al 0.307 0.196 0.092
Al 0.117 0.038 0.740
Al 0.886 0.974 0.266
Al 0.692 0.794 0.901
Al 0.293 0.694 0.580
Al 0.118 0.542 0.254
Al 0.893 0.450 0.747
Al 0.719 0.306 0.428
O 0.188 0.824 0.720
O 0.117 0.106 0.935
O 0.125 0.477 0.864
O 0.478 0.319 0.022
O 0.609 0.982 0.853
O 0.290 0.172 0.681
O 0.724 0.848 0.339
O 0.390 0.007 0.140
O 0.504 0.660 0.941
O 0.901 0.500 0.124
O 0.868 0.879 0.071
O 0.803 0.184 0.272
O 0.223 0.336 0.247
O 0.080 0.639 0.436
O 0.130 0.019 0.368
O 0.485 0.827 0.536
O 0.662 0.515 0.413
O 0.283 0.694 0.207
O 0.700 0.321 0.792
O 0.356 0.494 0.619
O 0.517 0.178 0.467
O 0.872 0.999 0.642
O 0.935 0.346 0.568
O 0.816 0.668 0.763
Ce has 6 or 7 O at 2.26–2.78 Å (uncounted ones from 2.87); Sc has 6 O at 2.00–2.36 Å; Al has 4 O at 1.73–1.82 Å.
By those neighbours, the Ce polyhedra share edges with one another and form chains; the Sc polyhedra share edges with one another and form isolated groups; the Al polyhedra share corners with one another and form chains. All the bonds between cations and anions together form a three-dimensional network.

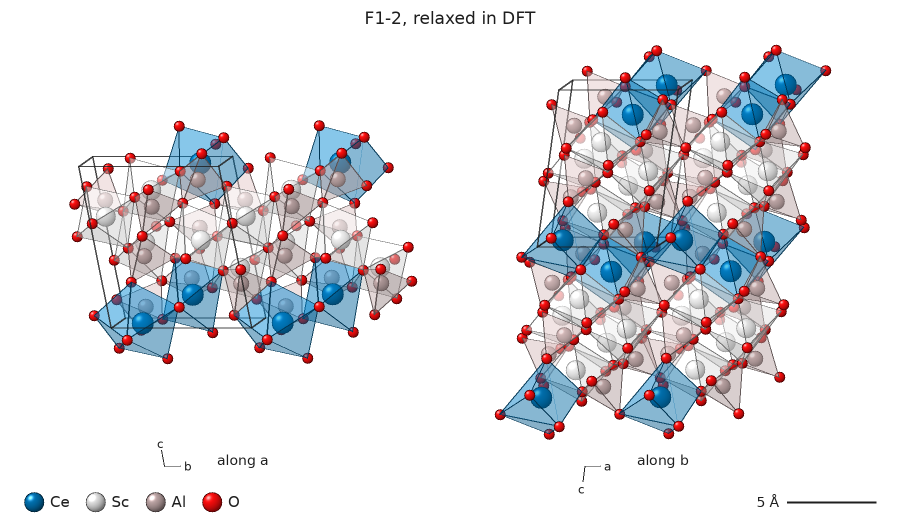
F1-2, relaxed in DFT, seen along a (left) and along b (right), with its conventional cell outlined. Polyhedra are drawn round Ce, Sc and Al.

Volume 12.04 Å³/atom. Energy +40.7 meV/atom above DFT's lowest, where the learned potential had +46.1 above its own lowest of these.
On the final k-mesh, 4×3×3, the largest force is 0.032 eV/Å.
The gap is 0.64 eV, and direct to within 0.005 eV.
The valence top lies at k = (0.000, 0.000, 0.000) in the calculated cell's axes in the up spin, and is 99% Ce f. Its inverse masses along x, y and z are 0.01, 0.01 and 0.01 per electron mass.
The conduction bottom lies at k = (-0.250, 0.333, 0.000) in the calculated cell's axes in the up spin, and is 91% Ce f and 7% Sc d. Its inverse masses along x, y and z are 0.01, 0.04 and 0.05 per electron mass.
The net moment's size is 3.00 μB for the 40 atoms, with Ce 0.89 to 0.91 in the atoms' spheres.
The relaxation and the bands in r²SCAN+rVV10 took 469.98 CPU core-hours.
The density of states per eV and atom, smeared by 0.1 eV, against the energy in eV from the valence top. An orbital's share counts only what lies in the atoms' spheres. Energies with no states are left out. Columns: total, O p, Sc d, Ce d, Ce f, up, down.
-8.0: 0.25 0.14 0.00 0.00 0.00 0.13 0.12
-7.8: 0.54 0.30 0.01 0.01 0.00 0.27 0.27
-7.6: 0.76 0.42 0.01 0.01 0.00 0.38 0.38
-7.4: 0.74 0.42 0.01 0.01 0.00 0.37 0.37
-7.2: 0.71 0.41 0.01 0.01 0.00 0.35 0.35
-7.0: 0.70 0.41 0.02 0.01 0.00 0.35 0.35
-6.8: 0.70 0.42 0.02 0.01 0.00 0.35 0.35
-6.6: 0.86 0.52 0.02 0.01 0.00 0.43 0.43
-6.4: 0.92 0.57 0.03 0.01 0.00 0.46 0.46
-6.2: 0.98 0.62 0.03 0.01 0.00 0.49 0.49
-6.0: 0.97 0.62 0.03 0.01 0.00 0.49 0.48
-5.8: 0.95 0.62 0.02 0.01 0.00 0.48 0.47
-5.6: 0.95 0.63 0.02 0.01 0.00 0.48 0.47
-5.4: 0.94 0.64 0.01 0.01 0.01 0.47 0.47
-5.2: 0.87 0.60 0.01 0.01 0.01 0.44 0.44
-5.0: 0.82 0.57 0.01 0.01 0.01 0.41 0.41
-4.8: 0.86 0.60 0.01 0.01 0.01 0.43 0.43
-4.6: 0.97 0.69 0.01 0.01 0.01 0.49 0.48
-4.4: 0.86 0.62 0.01 0.00 0.01 0.42 0.43
-4.2: 0.57 0.41 0.00 0.00 0.01 0.28 0.29
-4.0: 0.25 0.18 0.00 0.00 0.00 0.12 0.13
-3.8: 0.01 0.01 0.00 0.00 0.00 0.00 0.01
-0.6: 0.06 0.00 0.00 0.00 0.06 0.06 0.00
-0.4: 0.17 0.00 0.00 0.00 0.16 0.17 0.00
-0.2: 0.03 0.00 0.00 0.00 0.03 0.03 0.00
0.0: 0.10 0.00 0.00 0.00 0.09 0.10 0.00
0.2: 0.01 0.00 0.00 0.00 0.01 0.01 0.00
0.6: 0.15 0.00 0.01 0.00 0.13 0.15 0.00
0.8: 0.49 0.01 0.03 0.00 0.40 0.47 0.02
1.0: 0.62 0.02 0.24 0.01 0.20 0.40 0.21
1.2: 0.84 0.03 0.34 0.01 0.27 0.48 0.35
1.4: 1.37 0.04 0.31 0.02 0.82 0.72 0.65
1.6: 1.38 0.04 0.24 0.02 0.92 0.52 0.87
1.8: 1.03 0.04 0.31 0.02 0.50 0.41 0.62
2.0: 0.90 0.04 0.27 0.02 0.42 0.42 0.48
2.2: 0.84 0.04 0.31 0.03 0.29 0.35 0.49
2.4: 0.87 0.05 0.36 0.03 0.25 0.33 0.54
2.6: 0.72 0.04 0.27 0.04 0.18 0.30 0.43
2.8: 0.52 0.04 0.13 0.08 0.08 0.27 0.25
3.0: 0.54 0.05 0.11 0.11 0.07 0.25 0.29
3.2: 0.47 0.05 0.10 0.10 0.03 0.18 0.29
3.4: 0.41 0.04 0.10 0.08 0.01 0.20 0.21
3.6: 0.40 0.04 0.11 0.08 0.01 0.20 0.20

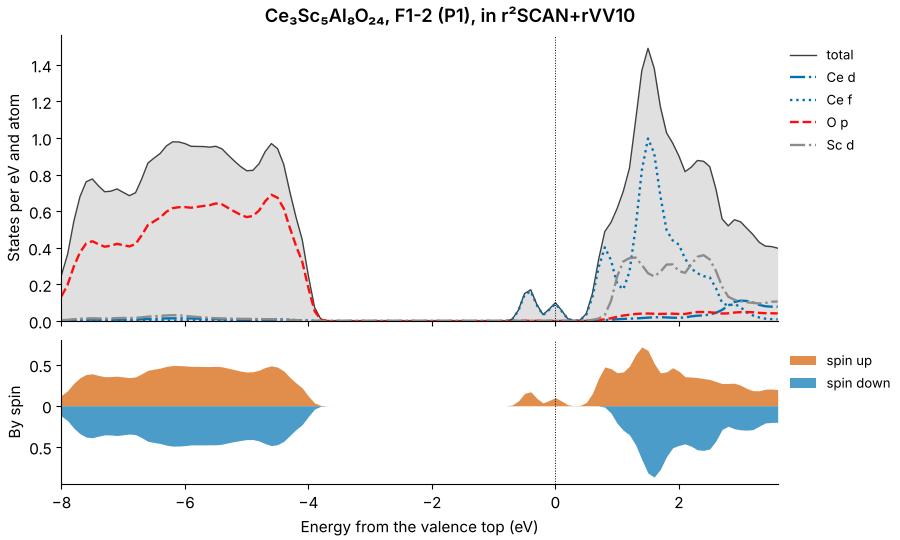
Density of states of F1-2, smeared by 0.1 eV. The gap on the k-mesh is 0.64 eV. The valence top has most weight on Ce f, and the conduction bottom on Ce f. No bands along a path were calculated for this cell of 40 atoms.

F1-SQS, a special quasirandom structure of polymorph F1, has 40 atoms in the cell that was calculated.
Its relaxation, from the learned potential's structure, with the volume in Å³/atom, the pressure in GPa, the largest force in eV/Å and the energy in meV/atom above the last step's:
12.099 +0.53 0.199 +0.39
12.147 -0.07 0.181 +0.32
12.147 -0.07 0.182 +0.33
12.147 -0.07 0.182 +0.33
12.138 -0.03 0.060 +0.02
12.137 -0.04 0.018 0.00
Relaxed:
P1; a 6.760, b 8.049, c 9.222, α 102.0, β 96.8, γ 93.5
Ce 0.417 0.921 0.312
Ce 0.621 0.089 0.677
Ce 0.183 0.284 0.481
Sc 0.402 0.431 0.838
Sc 0.795 0.236 0.029
Sc 0.604 0.568 0.170
Sc 0.210 0.764 0.971
Sc 0.795 0.722 0.517
Al 0.276 0.202 0.078
Al 0.119 0.036 0.758
Al 0.898 0.950 0.240
Al 0.720 0.800 0.912
Al 0.302 0.699 0.600
Al 0.109 0.537 0.248
Al 0.884 0.474 0.759
Al 0.702 0.305 0.404
O 0.229 0.839 0.761
O 0.065 0.156 0.935
O 0.123 0.516 0.862
O 0.483 0.329 0.042
O 0.666 0.007 0.901
O 0.291 0.185 0.711
O 0.737 0.805 0.304
O 0.337 0.997 0.091
O 0.526 0.675 0.968
O 0.874 0.486 0.140
O 0.931 0.840 0.055
O 0.789 0.156 0.251
O 0.193 0.330 0.235
O 0.100 0.626 0.446
O 0.116 0.000 0.362
O 0.503 0.809 0.541
O 0.647 0.503 0.373
O 0.285 0.655 0.174
O 0.714 0.354 0.838
O 0.379 0.511 0.646
O 0.505 0.190 0.454
O 0.909 0.967 0.623
O 0.873 0.349 0.573
O 0.801 0.676 0.747
Ce has 6 O at 2.24–2.49 Å; Sc has 6 O at 2.00–2.36 Å; Al has 4 O at 1.72–1.84 Å.
By those neighbours, the Ce polyhedra share edges with one another and form isolated groups; the Sc polyhedra share edges with one another and form isolated groups; the Al polyhedra share corners with one another and form chains. All the bonds between cations and anions together form a three-dimensional network.

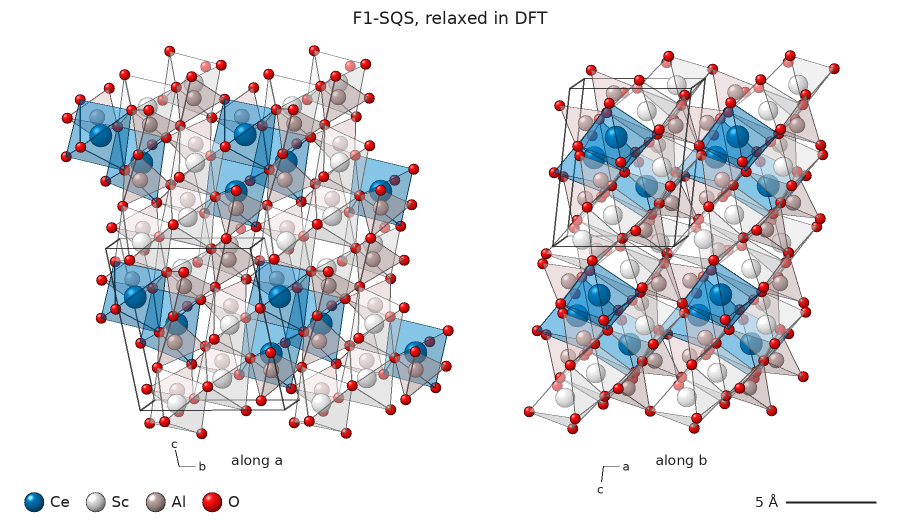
F1-SQS, relaxed in DFT, seen along a (left) and along b (right), with its conventional cell outlined. Polyhedra are drawn round Ce, Sc and Al.

Volume 12.14 Å³/atom. Energy +81.6 meV/atom above DFT's lowest, where the learned potential had +89.8 above its own lowest of these.
On the final k-mesh, 4×3×3, the largest force is 0.072 eV/Å.
The gap is 0.74 eV, and the smallest direct one 0.77 eV.
The valence top lies at k = (-0.250, -0.333, 0.333) in the calculated cell's axes in the down spin, and is 98% Ce f. Its inverse masses along x, y and z are -0.01, 0.01 and 0.02 per electron mass.
The conduction bottom lies at k = (0.000, 0.000, 0.000) in the calculated cell's axes in the up spin, and is 59% Sc d, 23% Ce f, 7% Ce d and 6% O p. Its inverse masses along x, y and z are 0.42, 0.17 and 0.21 per electron mass.
The net moment's size is 1.00 μB for the 40 atoms, with Ce -0.88 to 0.90 in the atoms' spheres.
The relaxation and the bands in r²SCAN+rVV10 took 333.6 CPU core-hours.
The density of states per eV and atom, smeared by 0.1 eV, against the energy in eV from the valence top. An orbital's share counts only what lies in the atoms' spheres. Energies with no states are left out. Columns: total, O p, Sc d, Ce d, Ce f, up, down.
-8.0: 0.31 0.17 0.01 0.00 0.00 0.16 0.15
-7.8: 0.62 0.34 0.01 0.01 0.00 0.31 0.31
-7.6: 0.75 0.42 0.01 0.01 0.00 0.37 0.37
-7.4: 0.71 0.41 0.01 0.01 0.00 0.35 0.35
-7.2: 0.70 0.41 0.01 0.01 0.00 0.35 0.35
-7.0: 0.74 0.44 0.02 0.01 0.00 0.37 0.37
-6.8: 0.85 0.52 0.02 0.01 0.00 0.43 0.43
-6.6: 0.90 0.55 0.03 0.01 0.00 0.45 0.45
-6.4: 0.93 0.58 0.03 0.01 0.00 0.47 0.46
-6.2: 0.99 0.63 0.03 0.02 0.00 0.49 0.49
-6.0: 0.99 0.64 0.03 0.02 0.00 0.50 0.50
-5.8: 0.90 0.59 0.02 0.01 0.00 0.45 0.45
-5.6: 0.86 0.58 0.01 0.01 0.00 0.43 0.43
-5.4: 0.83 0.56 0.01 0.01 0.01 0.42 0.41
-5.2: 0.78 0.54 0.01 0.01 0.01 0.39 0.39
-5.0: 0.78 0.54 0.01 0.01 0.01 0.40 0.39
-4.8: 0.93 0.65 0.01 0.01 0.01 0.46 0.47
-4.6: 0.91 0.65 0.01 0.01 0.01 0.45 0.46
-4.4: 0.79 0.56 0.01 0.00 0.01 0.39 0.39
-4.2: 0.60 0.43 0.01 0.00 0.01 0.30 0.30
-4.0: 0.22 0.16 0.00 0.00 0.00 0.11 0.11
-3.8: 0.01 0.01 0.00 0.00 0.00 0.01 0.01
-0.4: 0.03 0.00 0.00 0.00 0.02 0.03 0.00
-0.2: 0.21 0.00 0.00 0.00 0.20 0.19 0.01
0.0: 0.13 0.00 0.00 0.00 0.12 0.03 0.10
0.2: 0.01 0.00 0.00 0.00 0.01 0.00 0.01
0.6: 0.02 0.00 0.01 0.00 0.01 0.02 0.01
0.8: 0.40 0.02 0.15 0.01 0.12 0.26 0.14
1.0: 0.93 0.04 0.37 0.02 0.30 0.56 0.37
1.2: 1.04 0.05 0.43 0.02 0.33 0.55 0.49
1.4: 0.94 0.04 0.37 0.02 0.33 0.47 0.46
1.6: 1.22 0.04 0.33 0.02 0.62 0.66 0.56
1.8: 1.46 0.05 0.29 0.02 0.91 0.58 0.88
2.0: 1.15 0.04 0.22 0.02 0.71 0.49 0.65
2.2: 0.89 0.04 0.20 0.02 0.49 0.40 0.49
2.4: 0.67 0.04 0.22 0.02 0.24 0.36 0.32
2.6: 0.58 0.03 0.18 0.03 0.17 0.28 0.30
2.8: 0.62 0.05 0.17 0.06 0.15 0.30 0.32
3.0: 0.63 0.06 0.17 0.09 0.11 0.32 0.32
3.2: 0.43 0.04 0.10 0.08 0.04 0.23 0.20
3.4: 0.44 0.05 0.11 0.09 0.02 0.21 0.24

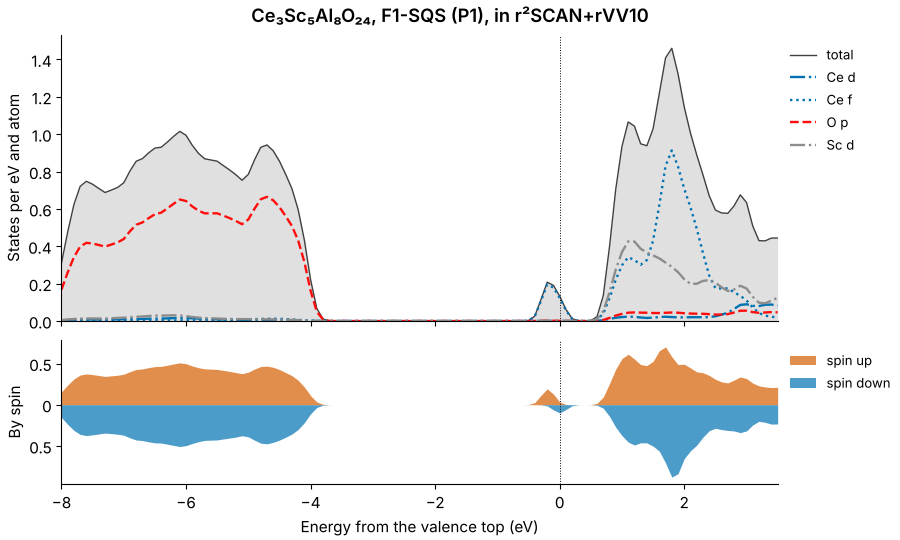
Density of states of F1-SQS, smeared by 0.1 eV. The gap on the k-mesh is 0.74 eV. The valence top has most weight on Ce f, and the conduction bottom on Sc d. No bands along a path were calculated for this cell of 40 atoms.

F3-1, one ordering of polymorph F3, has 40 atoms in the cell that was calculated.
Its relaxation, from the learned potential's structure, with the volume in Å³/atom, the pressure in GPa, the largest force in eV/Å and the energy in meV/atom above the last step's:
9.926 +0.97 0.121 +0.37
9.961 -0.06 0.029 0.00
Relaxed:
P1; a 7.256, b 7.394, c 7.426, α 90.0, β 90.0, γ 90.0
Ce 0.415 0.749 0.769
Ce 0.920 0.251 0.267
Ce 0.408 0.758 0.270
Sc 0.921 0.746 0.195
Sc 0.920 0.819 0.763
Sc 0.413 0.244 0.687
Sc 0.860 0.254 0.766
Sc 0.419 0.312 0.261
Al 0.680 0.508 0.518
Al 0.669 0.492 0.010
Al 0.163 0.000 0.515
Al 0.154 0.502 0.525
Al 0.661 0.010 0.020
Al 0.672 0.996 0.508
Al 0.166 0.484 0.999
Al 0.175 0.018 0.010
O 0.213 0.045 0.765
O 0.418 0.951 0.034
O 0.226 0.448 0.762
O 0.917 0.045 0.568
O 0.115 0.743 0.968
O 0.706 0.750 0.582
O 0.418 0.530 0.054
O 0.717 0.547 0.267
O 0.420 0.524 0.482
O 0.622 0.246 0.465
O 0.721 0.746 0.967
O 0.719 0.946 0.265
O 0.917 0.433 0.558
O 0.118 0.545 0.269
O 0.918 0.042 0.967
O 0.209 0.250 0.083
O 0.218 0.247 0.463
O 0.632 0.249 0.084
O 0.129 0.749 0.577
O 0.633 0.059 0.768
O 0.117 0.949 0.265
O 0.917 0.435 0.977
O 0.419 0.964 0.502
O 0.625 0.436 0.766
Ce has 7 or 12 O at 2.26–2.78 Å (uncounted ones from 2.73); Sc has 6 or 7 O at 2.07–2.48 Å (uncounted ones from 2.57); Al has 6 O at 1.81–2.10 Å.
By those neighbours, the Ce polyhedra share corners and edges with one another and form a three-dimensional network; the Sc polyhedra share edges with one another and form isolated groups; the Al polyhedra share corners with one another and form a three-dimensional network. All the bonds between cations and anions together form a three-dimensional network.

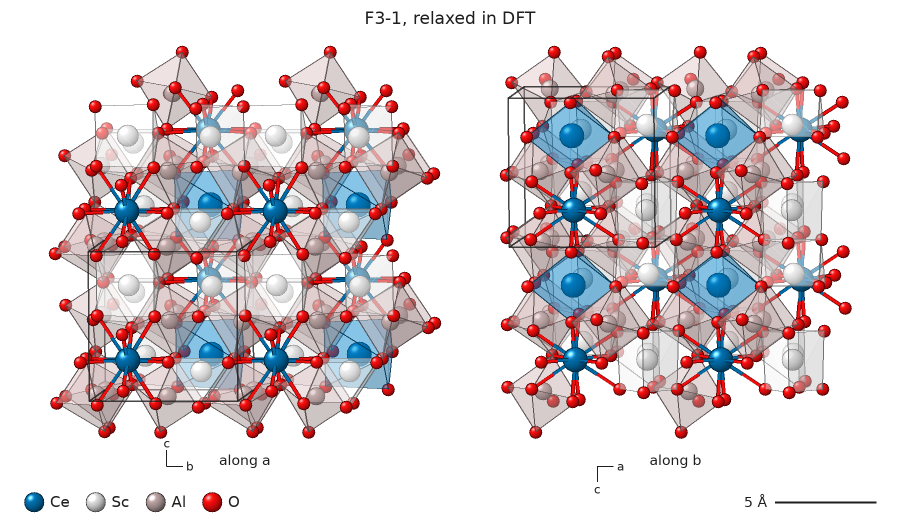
F3-1, relaxed in DFT, seen along a (left) and along b (right), with its conventional cell outlined. Polyhedra are drawn round Ce, Sc and Al where four to nine neighbours enclose it.

Volume 9.96 Å³/atom. Energy 0.0 meV/atom above DFT's lowest, where the learned potential had +20.4 above its own lowest of these.
On the final k-mesh, 3×3×3, the largest force is 0.060 eV/Å.
The gap is 0.40 eV, and direct to within 0.005 eV.
The valence top lies at k = (0.000, 0.000, 0.333) in the calculated cell's axes in the up spin, and is 98% Ce f. Its inverse masses along x, y and z are 0.10, 0.01 and 0.01 per electron mass.
The conduction bottom lies at k = (0.333, 0.333, 0.333) in the calculated cell's axes in the up spin, and is 96% Ce f. Its inverse masses along x, y and z are 0.01, 0.01 and 0.05 per electron mass.
The net moment's size is 3.00 μB for the 40 atoms, with Ce 0.88 to 0.90 in the atoms' spheres.
The relaxation and the bands in r²SCAN+rVV10 took 309.28 CPU core-hours.
The density of states per eV and atom, smeared by 0.1 eV, against the energy in eV from the valence top. An orbital's share counts only what lies in the atoms' spheres. Energies with no states are left out. Columns: total, O p, Sc d, Ce d, Ce f, up, down.
-8.0: 0.56 0.31 0.01 0.01 0.00 0.28 0.28
-7.8: 0.51 0.28 0.01 0.01 0.00 0.25 0.25
-7.6: 0.59 0.33 0.01 0.01 0.00 0.29 0.29
-7.4: 0.68 0.39 0.01 0.01 0.00 0.34 0.34
-7.2: 0.63 0.36 0.01 0.01 0.00 0.31 0.31
-7.0: 0.54 0.32 0.01 0.01 0.00 0.27 0.27
-6.8: 0.67 0.40 0.02 0.01 0.00 0.34 0.33
-6.6: 0.67 0.40 0.02 0.01 0.00 0.33 0.33
-6.4: 0.61 0.38 0.01 0.01 0.00 0.30 0.31
-6.2: 0.71 0.45 0.02 0.01 0.00 0.35 0.35
-6.0: 0.65 0.41 0.02 0.01 0.00 0.32 0.32
-5.8: 0.65 0.43 0.02 0.01 0.00 0.33 0.33
-5.6: 0.72 0.49 0.02 0.01 0.00 0.36 0.36
-5.4: 0.77 0.53 0.02 0.01 0.00 0.39 0.39
-5.2: 1.04 0.73 0.03 0.01 0.01 0.52 0.52
-5.0: 1.07 0.76 0.03 0.01 0.01 0.53 0.53
-4.8: 0.98 0.71 0.02 0.01 0.01 0.49 0.49
-4.6: 0.93 0.68 0.01 0.01 0.01 0.47 0.46
-4.4: 0.88 0.65 0.01 0.01 0.01 0.44 0.44
-4.2: 0.64 0.48 0.01 0.00 0.01 0.32 0.32
-4.0: 0.40 0.30 0.00 0.00 0.01 0.20 0.21
-3.8: 0.05 0.04 0.00 0.00 0.00 0.02 0.03
-0.8: 0.03 0.00 0.00 0.00 0.03 0.03 0.00
-0.6: 0.17 0.00 0.00 0.00 0.16 0.17 0.00
-0.4: 0.04 0.00 0.00 0.00 0.04 0.04 0.00
-0.2: 0.02 0.00 0.00 0.00 0.02 0.02 0.00
0.0: 0.10 0.00 0.00 0.00 0.09 0.10 0.00
0.2: 0.03 0.00 0.00 0.00 0.02 0.03 0.00
0.4: 0.29 0.00 0.00 0.00 0.27 0.29 0.00
0.6: 0.41 0.00 0.00 0.00 0.38 0.41 0.00
0.8: 0.10 0.00 0.02 0.00 0.06 0.08 0.02
1.0: 0.40 0.02 0.13 0.01 0.17 0.24 0.16
1.2: 1.06 0.03 0.33 0.01 0.52 0.54 0.52
1.4: 1.69 0.05 0.48 0.01 0.93 0.77 0.92
1.6: 1.35 0.05 0.42 0.01 0.68 0.57 0.79
1.8: 1.00 0.04 0.33 0.01 0.48 0.44 0.56
2.0: 0.99 0.04 0.34 0.01 0.46 0.41 0.58
2.2: 0.73 0.04 0.35 0.02 0.21 0.30 0.43
2.4: 0.75 0.04 0.33 0.02 0.23 0.29 0.47
2.6: 0.64 0.05 0.35 0.03 0.09 0.29 0.36
2.8: 0.40 0.03 0.21 0.03 0.06 0.17 0.23
3.0: 0.26 0.02 0.09 0.03 0.06 0.10 0.16
3.2: 0.20 0.02 0.07 0.04 0.01 0.11 0.09
3.4: 0.42 0.04 0.21 0.06 0.01 0.21 0.22

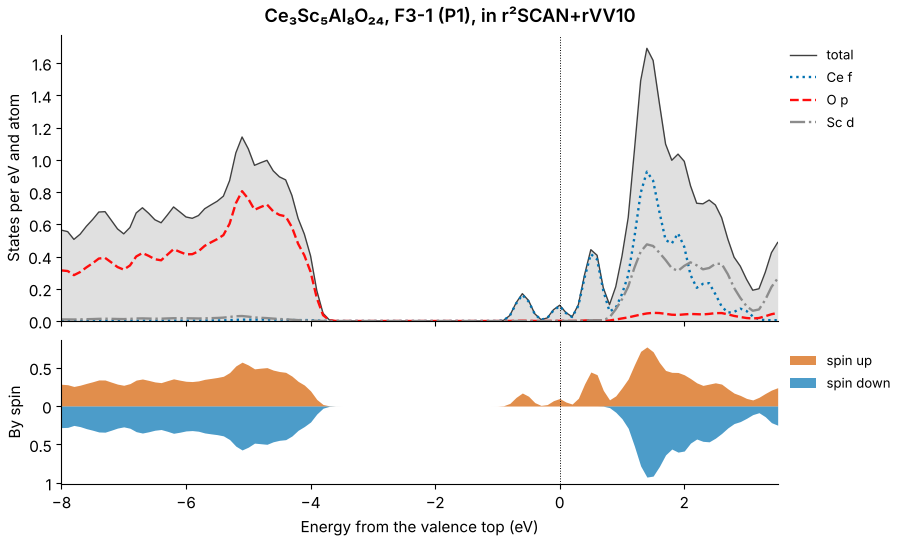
Density of states of F3-1, smeared by 0.1 eV. The gap on the k-mesh is 0.40 eV. The valence top has most weight on Ce f, and the conduction bottom on Ce f. No bands along a path were calculated for this cell of 40 atoms.

F3-1′, an ordering of polymorph F3, has 40 atoms in the cell that was calculated.
Its relaxation, from the learned potential's structure, with the volume in Å³/atom, the pressure in GPa, the largest force in eV/Å and the energy in meV/atom above the last step's:
9.926 +0.97 0.119 +0.37
9.961 -0.05 0.029 0.00
Relaxed:
P1; a 7.256, b 7.394, c 7.427, α 89.9, β 90.0, γ 90.0
Ce 0.739 0.251 0.078
Ce 0.234 0.750 0.579
Ce 0.746 0.243 0.577
Sc 0.233 0.254 0.652
Sc 0.234 0.182 0.084
Sc 0.294 0.747 0.081
Sc 0.735 0.688 0.585
Sc 0.741 0.756 0.160
Al 0.474 0.492 0.329
Al 0.000 0.499 0.322
Al 0.493 0.990 0.827
Al 0.485 0.508 0.836
Al 0.990 0.000 0.332
Al 0.482 0.005 0.339
Al 0.988 0.517 0.847
Al 0.979 0.983 0.836
O 0.235 0.958 0.880
O 0.037 0.051 0.582
O 0.236 0.566 0.869
O 0.521 0.942 0.078
O 0.039 0.257 0.879
O 0.448 0.250 0.265
O 0.035 0.455 0.578
O 0.734 0.477 0.365
O 0.437 0.453 0.580
O 0.532 0.754 0.382
O 0.025 0.251 0.270
O 0.734 0.037 0.344
O 0.528 0.564 0.081
O 0.736 0.470 0.792
O 0.941 0.956 0.082
O 0.945 0.751 0.763
O 0.522 0.752 0.763
O 0.936 0.753 0.384
O 0.433 0.255 0.880
O 0.237 0.955 0.279
O 0.736 0.049 0.812
O 0.928 0.552 0.084
O 0.435 0.054 0.582
O 0.237 0.567 0.289
Ce has 7 or 12 O at 2.26–2.78 Å (uncounted ones from 2.73); Sc has 6 or 7 O at 2.07–2.48 Å (uncounted ones from 2.57); Al has 6 O at 1.81–2.10 Å.
By those neighbours, the Ce polyhedra share corners and edges with one another and form a three-dimensional network; the Sc polyhedra share edges with one another and form isolated groups; the Al polyhedra share corners with one another and form a three-dimensional network. All the bonds between cations and anions together form a three-dimensional network.

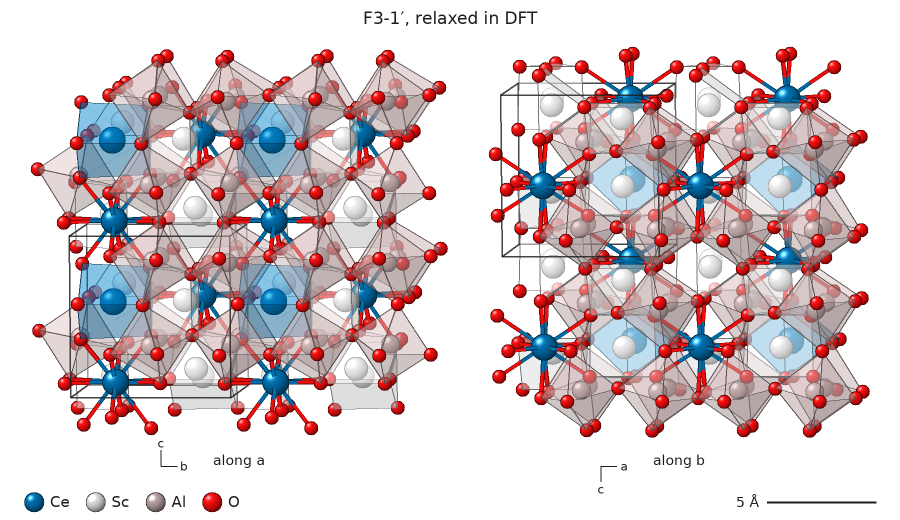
F3-1′, relaxed in DFT, seen along a (left) and along b (right), with its conventional cell outlined. Polyhedra are drawn round Ce, Sc and Al where four to nine neighbours enclose it.

Volume 9.96 Å³/atom. Energy 0.0 meV/atom above DFT's lowest, where the learned potential had +20.4 above its own lowest of these.
On the final k-mesh, 3×3×3, the largest force is 0.056 eV/Å.
The gap is 0.40 eV, and direct to within 0.005 eV.
The valence top lies at k = (0.000, 0.000, 0.333) in the calculated cell's axes in the up spin, and is 98% Ce f. Its inverse masses along x, y and z are 0.09, 0.00 and 0.01 per electron mass.
The conduction bottom lies at k = (0.333, 0.333, 0.333) in the calculated cell's axes in the up spin, and is 96% Ce f. Its inverse masses along x, y and z are 0.01, 0.01 and 0.04 per electron mass.
The net moment's size is 3.00 μB for the 40 atoms, with Ce 0.88 to 0.90 in the atoms' spheres.
The relaxation and the bands in r²SCAN+rVV10 took 257.85 CPU core-hours.
The density of states per eV and atom, smeared by 0.1 eV, against the energy in eV from the valence top. An orbital's share counts only what lies in the atoms' spheres. Energies with no states are left out. Columns: total, O p, Sc d, Ce d, Ce f, up, down.
-8.0: 0.56 0.31 0.01 0.01 0.00 0.28 0.28
-7.8: 0.51 0.28 0.01 0.01 0.00 0.25 0.25
-7.6: 0.59 0.33 0.01 0.01 0.00 0.29 0.29
-7.4: 0.68 0.39 0.01 0.01 0.00 0.34 0.34
-7.2: 0.62 0.36 0.01 0.01 0.00 0.31 0.31
-7.0: 0.54 0.32 0.01 0.01 0.00 0.27 0.27
-6.8: 0.67 0.40 0.02 0.01 0.00 0.34 0.33
-6.6: 0.67 0.40 0.02 0.01 0.00 0.33 0.33
-6.4: 0.61 0.38 0.01 0.01 0.00 0.30 0.31
-6.2: 0.71 0.45 0.02 0.01 0.00 0.35 0.35
-6.0: 0.65 0.41 0.02 0.01 0.00 0.32 0.32
-5.8: 0.65 0.43 0.02 0.01 0.00 0.33 0.33
-5.6: 0.72 0.49 0.02 0.01 0.00 0.36 0.36
-5.4: 0.77 0.53 0.02 0.01 0.00 0.39 0.39
-5.2: 1.04 0.73 0.03 0.01 0.01 0.52 0.52
-5.0: 1.07 0.76 0.03 0.01 0.01 0.53 0.53
-4.8: 0.98 0.71 0.02 0.01 0.01 0.49 0.49
-4.6: 0.93 0.68 0.01 0.01 0.01 0.47 0.46
-4.4: 0.88 0.65 0.01 0.01 0.01 0.44 0.44
-4.2: 0.64 0.48 0.01 0.00 0.01 0.32 0.32
-4.0: 0.40 0.30 0.00 0.00 0.01 0.20 0.21
-3.8: 0.05 0.04 0.00 0.00 0.00 0.02 0.03
-0.8: 0.03 0.00 0.00 0.00 0.03 0.03 0.00
-0.6: 0.17 0.00 0.00 0.00 0.16 0.17 0.00
-0.4: 0.04 0.00 0.00 0.00 0.04 0.04 0.00
-0.2: 0.02 0.00 0.00 0.00 0.02 0.02 0.00
0.0: 0.10 0.00 0.00 0.00 0.09 0.10 0.00
0.2: 0.03 0.00 0.00 0.00 0.02 0.03 0.00
0.4: 0.29 0.00 0.00 0.00 0.27 0.29 0.00
0.6: 0.41 0.00 0.00 0.00 0.38 0.41 0.00
0.8: 0.10 0.00 0.02 0.00 0.06 0.08 0.02
1.0: 0.40 0.02 0.13 0.01 0.17 0.24 0.16
1.2: 1.06 0.03 0.33 0.01 0.52 0.54 0.52
1.4: 1.69 0.05 0.48 0.01 0.93 0.77 0.92
1.6: 1.35 0.05 0.42 0.01 0.68 0.57 0.79
1.8: 1.00 0.04 0.33 0.01 0.48 0.44 0.56
2.0: 0.99 0.04 0.34 0.01 0.46 0.41 0.59
2.2: 0.73 0.04 0.35 0.02 0.21 0.30 0.43
2.4: 0.75 0.04 0.33 0.02 0.23 0.29 0.47
2.6: 0.64 0.05 0.36 0.03 0.09 0.28 0.36
2.8: 0.39 0.03 0.21 0.03 0.06 0.17 0.23
3.0: 0.26 0.02 0.09 0.03 0.06 0.10 0.16
3.2: 0.20 0.02 0.07 0.04 0.01 0.11 0.09
3.4: 0.43 0.04 0.21 0.06 0.01 0.21 0.22

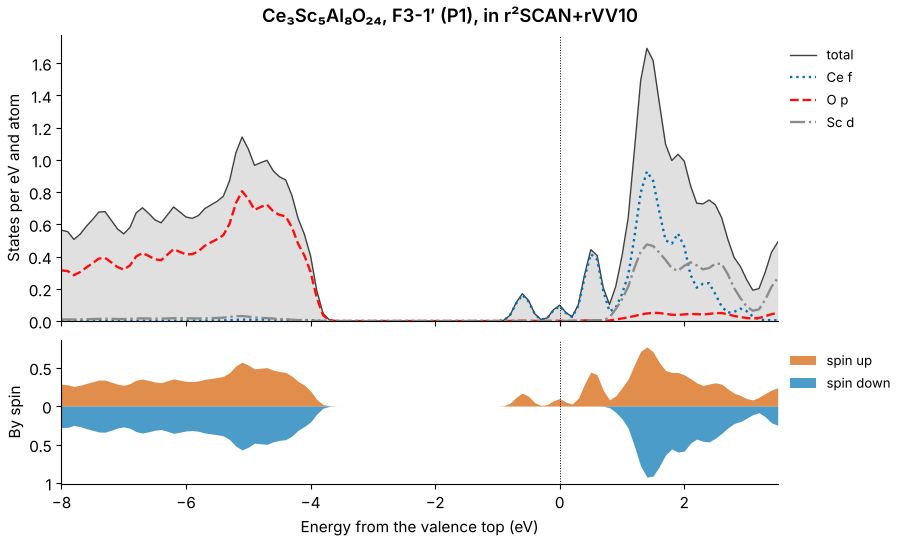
Density of states of F3-1′, smeared by 0.1 eV. The gap on the k-mesh is 0.40 eV. The valence top has most weight on Ce f, and the conduction bottom on Ce f. No bands along a path were calculated for this cell of 40 atoms.

F3-2, one ordering of polymorph F3, has 40 atoms in the cell that was calculated.
Its relaxation, from the learned potential's structure, with the volume in Å³/atom, the pressure in GPa, the largest force in eV/Å and the energy in meV/atom above the last step's:
9.926 +0.97 0.119 +0.37
9.926 +0.97 0.119 +0.36
9.926 +0.96 0.119 +0.37
9.961 -0.05 0.029 0.00
Relaxed:
P1; a 7.256, b 7.394, c 7.426, α 89.9, β 90.0, γ 90.0
Ce 0.496 0.998 0.504
Ce 0.991 0.496 0.005
Ce 0.983 0.505 0.506
Sc 0.995 0.059 0.498
Sc 0.436 0.001 0.002
Sc 0.989 0.991 0.923
Sc 0.495 0.566 0.000
Sc 0.497 0.493 0.431
Al 0.739 0.748 0.751
Al 0.256 0.255 0.754
Al 0.730 0.249 0.761
Al 0.247 0.743 0.744
Al 0.236 0.757 0.256
Al 0.245 0.239 0.247
Al 0.741 0.231 0.236
Al 0.751 0.765 0.247
O 0.282 0.497 0.818
O 0.789 0.792 0.001
O 0.492 0.180 0.794
O 0.294 0.693 0.501
O 0.794 0.994 0.699
O 0.694 0.292 0.505
O 0.996 0.271 0.718
O 0.293 0.294 0.503
O 0.692 0.696 0.501
O 0.494 0.789 0.203
O 0.201 0.183 0.002
O 0.208 0.996 0.320
O 0.993 0.699 0.271
O 0.784 0.997 0.320
O 0.198 0.993 0.701
O 0.995 0.711 0.739
O 0.705 0.496 0.813
O 0.691 0.490 0.204
O 0.296 0.493 0.203
O 0.994 0.277 0.291
O 0.493 0.793 0.804
O 0.801 0.195 0.999
O 0.209 0.806 0.005
O 0.493 0.182 0.214
Ce has 7 or 12 O at 2.26–2.78 Å (uncounted ones from 2.73); Sc has 6 or 7 O at 2.07–2.48 Å (uncounted ones from 2.57); Al has 6 O at 1.81–2.10 Å.
By those neighbours, the Ce polyhedra share corners and edges with one another and form a three-dimensional network; the Sc polyhedra share edges with one another and form isolated groups; the Al polyhedra share corners with one another and form a three-dimensional network. All the bonds between cations and anions together form a three-dimensional network.

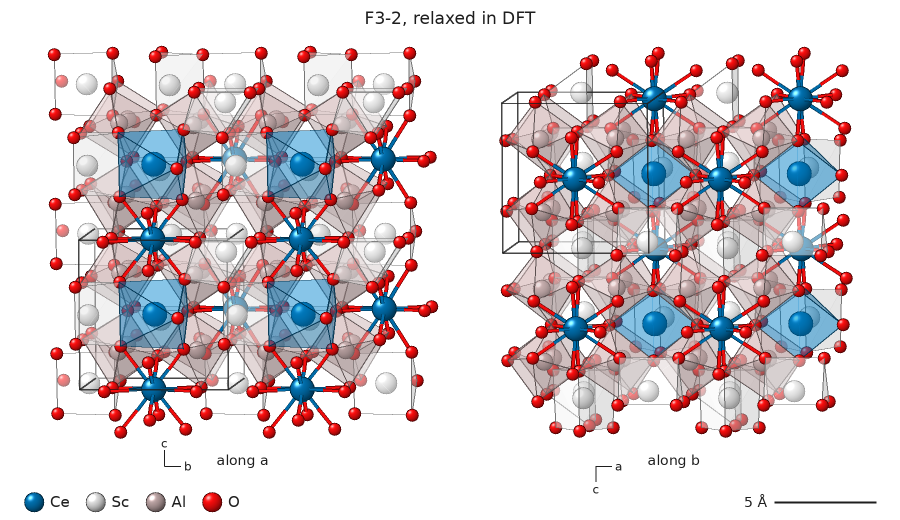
F3-2, relaxed in DFT, seen along a (left) and along b (right), with its conventional cell outlined. Polyhedra are drawn round Ce, Sc and Al where four to nine neighbours enclose it.

Volume 9.96 Å³/atom. Energy 0.0 meV/atom above DFT's lowest, where the learned potential had +20.4 above its own lowest of these.
On the final k-mesh, 3×3×3, the largest force is 0.057 eV/Å.
The gap is 0.40 eV, and direct to within 0.005 eV.
The valence top lies at k = (0.000, 0.000, 0.333) in the calculated cell's axes in the up spin, and is 98% Ce f. Its inverse masses along x, y and z are 0.09, -0.01 and -0.01 per electron mass.
The conduction bottom lies at k = (0.333, 0.333, 0.333) in the calculated cell's axes in the up spin, and is 96% Ce f. Its inverse masses along x, y and z are 0.01, 0.01 and 0.04 per electron mass.
The net moment's size is 3.00 μB for the 40 atoms, with Ce 0.88 to 0.90 in the atoms' spheres.
The relaxation and the bands in r²SCAN+rVV10 took 201.5 CPU core-hours.
The density of states per eV and atom, smeared by 0.1 eV, against the energy in eV from the valence top. An orbital's share counts only what lies in the atoms' spheres. Energies with no states are left out. Columns: total, O p, Sc d, Ce d, Ce f, up, down.
-8.0: 0.56 0.31 0.01 0.01 0.00 0.28 0.28
-7.8: 0.51 0.28 0.01 0.01 0.00 0.25 0.25
-7.6: 0.59 0.33 0.01 0.01 0.00 0.29 0.29
-7.4: 0.68 0.39 0.01 0.01 0.00 0.34 0.34
-7.2: 0.62 0.36 0.01 0.01 0.00 0.31 0.31
-7.0: 0.54 0.32 0.01 0.01 0.00 0.27 0.27
-6.8: 0.67 0.40 0.02 0.01 0.00 0.34 0.33
-6.6: 0.67 0.40 0.02 0.01 0.00 0.33 0.33
-6.4: 0.61 0.38 0.01 0.01 0.00 0.30 0.31
-6.2: 0.71 0.45 0.02 0.01 0.00 0.35 0.35
-6.0: 0.65 0.41 0.02 0.01 0.00 0.32 0.32
-5.8: 0.65 0.43 0.02 0.01 0.00 0.33 0.33
-5.6: 0.72 0.49 0.02 0.01 0.00 0.36 0.36
-5.4: 0.77 0.53 0.02 0.01 0.00 0.39 0.39
-5.2: 1.04 0.73 0.03 0.01 0.01 0.52 0.52
-5.0: 1.07 0.76 0.03 0.01 0.01 0.53 0.53
-4.8: 0.98 0.71 0.02 0.01 0.01 0.49 0.49
-4.6: 0.93 0.68 0.01 0.01 0.01 0.47 0.46
-4.4: 0.88 0.65 0.01 0.01 0.01 0.44 0.44
-4.2: 0.64 0.48 0.01 0.00 0.01 0.32 0.32
-4.0: 0.40 0.30 0.00 0.00 0.01 0.20 0.21
-3.8: 0.05 0.04 0.00 0.00 0.00 0.02 0.03
-0.8: 0.03 0.00 0.00 0.00 0.03 0.03 0.00
-0.6: 0.17 0.00 0.00 0.00 0.16 0.17 0.00
-0.4: 0.04 0.00 0.00 0.00 0.04 0.04 0.00
-0.2: 0.02 0.00 0.00 0.00 0.02 0.02 0.00
0.0: 0.10 0.00 0.00 0.00 0.09 0.10 0.00
0.2: 0.03 0.00 0.00 0.00 0.02 0.03 0.00
0.4: 0.29 0.00 0.00 0.00 0.27 0.29 0.00
0.6: 0.41 0.00 0.00 0.00 0.38 0.41 0.00
0.8: 0.10 0.00 0.02 0.00 0.06 0.08 0.02
1.0: 0.40 0.02 0.13 0.01 0.17 0.24 0.17
1.2: 1.06 0.03 0.33 0.01 0.52 0.54 0.52
1.4: 1.69 0.05 0.48 0.01 0.93 0.77 0.92
1.6: 1.35 0.05 0.42 0.01 0.68 0.57 0.79
1.8: 0.99 0.04 0.33 0.01 0.48 0.44 0.56
2.0: 0.99 0.04 0.34 0.01 0.46 0.41 0.59
2.2: 0.73 0.04 0.35 0.02 0.21 0.30 0.43
2.4: 0.75 0.04 0.33 0.02 0.23 0.29 0.46
2.6: 0.64 0.05 0.36 0.03 0.09 0.28 0.36
2.8: 0.39 0.03 0.21 0.03 0.06 0.17 0.23
3.0: 0.26 0.02 0.09 0.03 0.06 0.10 0.16
3.2: 0.20 0.02 0.07 0.04 0.01 0.11 0.09
3.4: 0.43 0.04 0.21 0.06 0.01 0.21 0.22

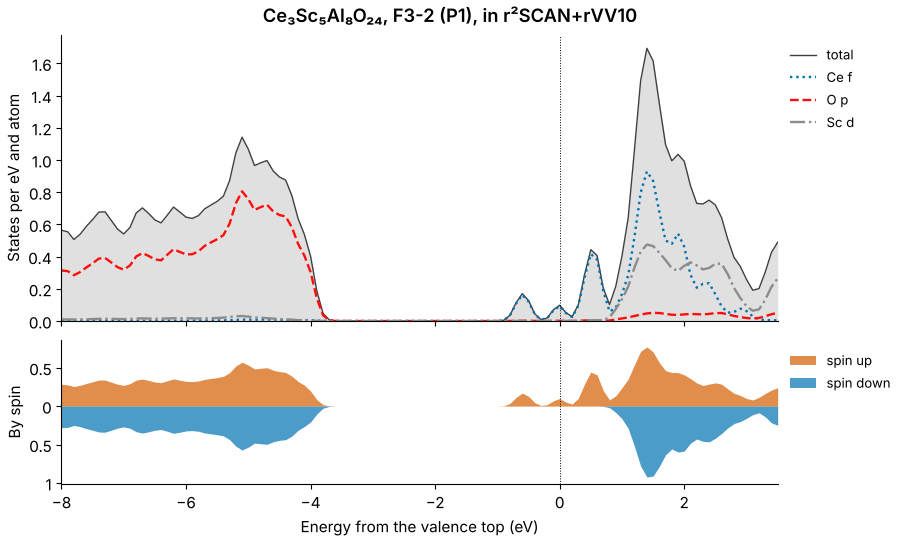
Density of states of F3-2, smeared by 0.1 eV. The gap on the k-mesh is 0.40 eV. The valence top has most weight on Ce f, and the conduction bottom on Ce f. No bands along a path were calculated for this cell of 40 atoms.

S1, one ordering of polymorph F1, has 40 atoms in the cell that was calculated.
Its relaxation, from the learned potential's structure, with the volume in Å³/atom, the pressure in GPa, the largest force in eV/Å and the energy in meV/atom above the last step's:
11.917 +0.74 0.267 +0.12
11.917 +0.73 0.264 +0.44
11.963 -0.02 0.038 0.00
Relaxed:
P1; a 6.730, b 7.863, c 9.422, α 101.7, β 100.6, γ 92.0
Ce 0.821 0.216 0.034
Ce 0.819 0.717 0.536
Ce 0.183 0.283 0.467
Sc 0.410 0.425 0.831
Sc 0.591 0.577 0.172
Sc 0.212 0.773 0.977
Sc 0.407 0.919 0.327
Sc 0.598 0.082 0.672
Al 0.305 0.193 0.079
Al 0.122 0.039 0.741
Al 0.889 0.951 0.261
Al 0.702 0.804 0.921
Al 0.311 0.700 0.589
Al 0.118 0.544 0.236
Al 0.890 0.466 0.769
Al 0.697 0.301 0.420
O 0.188 0.818 0.724
O 0.110 0.113 0.926
O 0.136 0.507 0.876
O 0.485 0.332 0.036
O 0.619 0.990 0.860
O 0.301 0.179 0.697
O 0.701 0.821 0.305
O 0.375 0.996 0.128
O 0.507 0.678 0.965
O 0.870 0.523 0.138
O 0.904 0.888 0.072
O 0.826 0.173 0.294
O 0.182 0.323 0.208
O 0.123 0.605 0.428
O 0.131 0.973 0.370
O 0.487 0.835 0.538
O 0.609 0.484 0.359
O 0.289 0.679 0.180
O 0.709 0.327 0.811
O 0.394 0.511 0.643
O 0.515 0.163 0.461
O 0.879 0.021 0.632
O 0.889 0.397 0.577
O 0.814 0.679 0.786
Ce has 8 O at 2.35–2.76 Å; Sc has 6 O at 2.01–2.53 Å; Al has 4 O at 1.74–1.79 Å.
By those neighbours, the Ce polyhedra share edges with one another and form isolated groups; the Sc polyhedra share edges with one another and form chains; the Al polyhedra share corners with one another and form chains. All the bonds between cations and anions together form a three-dimensional network.

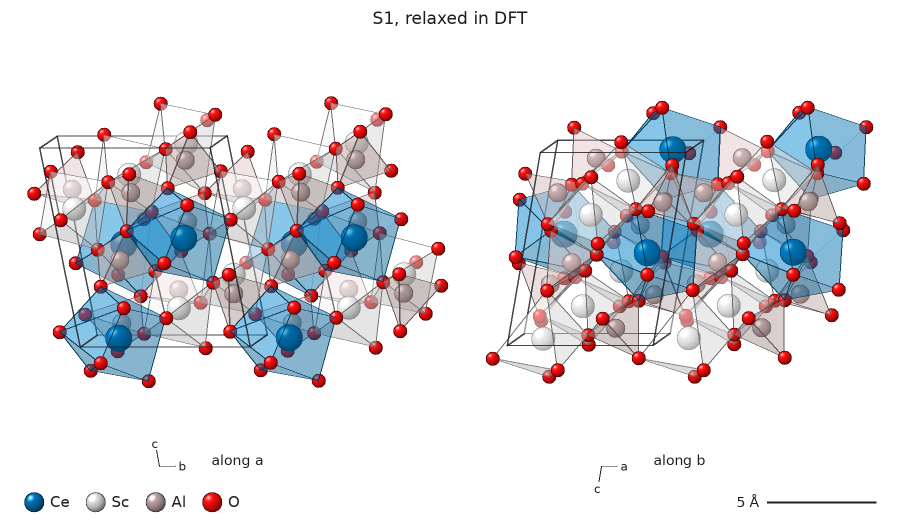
S1, relaxed in DFT, seen along a (left) and along b (right), with its conventional cell outlined. Polyhedra are drawn round Ce, Sc and Al.

Volume 11.96 Å³/atom. Energy +0.1 meV/atom above DFT's lowest, where the learned potential had 0.0 above its own lowest of these.
On the final k-mesh, 2×2×2, the largest force is 0.178 eV/Å.
The gap is 0.90 eV, and direct to within 0.005 eV.
The valence top lies at k = (0.500, 0.000, 0.000) in the calculated cell's axes in the up spin, and is 99% Ce f. Its inverse masses along x, y and z are 0.00, 0.00 and 0.00 per electron mass.
The conduction bottom lies at k = (0.000, 0.000, 0.500) in the calculated cell's axes in the up spin, and is 75% Ce f and 22% Sc d. Its inverse masses along x, y and z are 0.02, -0.03 and 0.15 per electron mass.
The net moment's size is 3.00 μB for the 40 atoms, with Ce 0.90 in the atoms' spheres.
The relaxation and the bands in r²SCAN+rVV10 took 3998 s on 60 CPU cores (Intel(R) Xeon(R) Processor), not counting earlier runs of it.
The bands nearest the valence top, in eV from it, for the up spin:
Γ: -4.12 -4.08 -4.00 -3.94 -3.88 -0.18 -0.13 0.00 0.94 0.97 1.00 1.03 1.06 1.07 1.08 1.13
X: -4.13 -4.08 -4.01 -3.93 -3.88 -0.17 -0.14 0.00 0.90 0.97 1.02 1.03 1.05 1.09 1.10 1.12
Y: -4.10 -4.09 -4.03 -3.92 -3.91 -0.17 -0.14 0.00 0.93 0.99 0.99 1.02 1.06 1.07 1.10 1.12
Z: -4.11 -4.06 -4.01 -3.94 -3.91 -0.18 -0.14 0.00 0.90 0.98 1.02 1.03 1.07 1.07 1.10 1.11
R_2: -4.23 -4.12 -3.96 -3.87 -3.78 -0.17 -0.14 0.00 0.94 0.97 0.99 1.02 1.05 1.07 1.09 1.12
T_2: -4.13 -4.12 -4.04 -3.86 -3.84 -0.17 -0.14 0.00 0.91 0.98 1.02 1.03 1.06 1.08 1.09 1.12
U_2: -4.10 -4.04 -4.03 -3.94 -3.88 -0.17 -0.14 -0.01 0.92 0.94 1.01 1.02 1.06 1.07 1.09 1.10
V_2: -4.14 -4.07 -4.00 -3.95 -3.90 -0.17 -0.14 0.00 0.90 0.97 1.02 1.05 1.06 1.07 1.10 1.12
0.2 of the way from Γ to X: -4.14 -4.08 -4.02 -3.94 -3.87 -0.18 -0.14 0.00 0.94 0.97 1.01 1.03 1.06 1.07 1.09 1.12
0.4 of the way from Γ to X: -4.15 -4.09 -4.03 -3.94 -3.87 -0.18 -0.14 0.00 0.92 0.97 1.02 1.03 1.06 1.07 1.09 1.12
0.6 of the way from Γ to X: -4.14 -4.08 -4.02 -3.94 -3.87 -0.17 -0.14 0.00 0.91 0.97 1.02 1.03 1.05 1.08 1.09 1.12
0.8 of the way from Γ to X: -4.13 -4.08 -4.01 -3.93 -3.87 -0.17 -0.14 0.00 0.90 0.97 1.02 1.03 1.05 1.08 1.10 1.12
0.2 of the way from Y to Γ: -4.11 -4.07 -4.02 -3.93 -3.90 -0.17 -0.14 0.00 0.93 0.99 0.99 1.02 1.06 1.07 1.10 1.12
0.4 of the way from Y to Γ: -4.13 -4.03 -4.01 -3.96 -3.89 -0.17 -0.14 0.00 0.93 0.98 0.99 1.02 1.06 1.07 1.09 1.13
0.6 of the way from Y to Γ: -4.15 -4.04 -3.99 -3.97 -3.88 -0.17 -0.14 0.00 0.94 0.97 1.00 1.03 1.06 1.07 1.09 1.13
0.8 of the way from Y to Γ: -4.12 -4.07 -4.00 -3.95 -3.88 -0.18 -0.13 0.00 0.94 0.97 1.00 1.03 1.06 1.07 1.09 1.13
0.2 of the way from Γ to Z: -4.11 -4.08 -4.01 -3.94 -3.88 -0.18 -0.13 0.00 0.93 0.97 1.00 1.03 1.06 1.07 1.08 1.12
0.4 of the way from Γ to Z: -4.10 -4.08 -4.02 -3.94 -3.89 -0.18 -0.14 0.00 0.92 0.98 1.01 1.03 1.06 1.07 1.09 1.12
0.6 of the way from Γ to Z: -4.11 -4.07 -4.03 -3.94 -3.90 -0.18 -0.14 0.00 0.91 0.98 1.02 1.03 1.06 1.07 1.09 1.12
0.8 of the way from Γ to Z: -4.11 -4.06 -4.02 -3.93 -3.91 -0.18 -0.14 0.00 0.90 0.98 1.02 1.03 1.06 1.07 1.10 1.12
0.2 of the way from R_2 to Γ: -4.20 -4.09 -3.98 -3.89 -3.79 -0.17 -0.14 0.00 0.94 0.97 1.00 1.02 1.05 1.07 1.09 1.12
0.4 of the way from R_2 to Γ: -4.14 -4.05 -4.01 -3.94 -3.82 -0.17 -0.14 0.00 0.94 0.96 1.00 1.02 1.06 1.07 1.08 1.13
0.6 of the way from R_2 to Γ: -4.13 -4.03 -4.00 -3.96 -3.88 -0.17 -0.14 0.00 0.94 0.96 1.00 1.03 1.06 1.07 1.08 1.13
0.8 of the way from R_2 to Γ: -4.12 -4.06 -3.98 -3.96 -3.90 -0.18 -0.14 0.00 0.94 0.97 1.00 1.03 1.06 1.07 1.08 1.13
0.2 of the way from Γ to T_2: -4.12 -4.06 -3.99 -3.96 -3.90 -0.18 -0.14 0.00 0.94 0.97 1.00 1.03 1.06 1.07 1.08 1.13
0.4 of the way from Γ to T_2: -4.12 -4.04 -4.01 -3.98 -3.91 -0.17 -0.14 0.00 0.93 0.97 1.01 1.03 1.06 1.07 1.09 1.12
0.6 of the way from Γ to T_2: -4.11 -4.08 -4.03 -3.97 -3.85 -0.17 -0.14 0.00 0.92 0.97 1.02 1.03 1.06 1.07 1.09 1.12
0.8 of the way from Γ to T_2: -4.12 -4.11 -4.04 -3.90 -3.83 -0.17 -0.14 0.00 0.91 0.97 1.02 1.03 1.06 1.08 1.09 1.12
0.2 of the way from U_2 to Γ: -4.10 -4.03 -4.02 -3.94 -3.88 -0.17 -0.14 0.00 0.92 0.94 1.01 1.02 1.06 1.07 1.09 1.10
0.4 of the way from U_2 to Γ: -4.12 -4.03 -4.00 -3.96 -3.88 -0.17 -0.14 0.00 0.93 0.95 1.01 1.02 1.06 1.07 1.09 1.11
0.6 of the way from U_2 to Γ: -4.14 -4.06 -3.99 -3.96 -3.87 -0.18 -0.14 0.00 0.93 0.96 1.01 1.02 1.06 1.07 1.09 1.12
0.8 of the way from U_2 to Γ: -4.13 -4.08 -4.00 -3.94 -3.87 -0.18 -0.14 0.00 0.94 0.96 1.00 1.02 1.06 1.07 1.08 1.12
0.2 of the way from Γ to V_2: -4.13 -4.08 -4.01 -3.95 -3.87 -0.18 -0.14 0.00 0.93 0.97 1.00 1.03 1.06 1.07 1.09 1.12
0.4 of the way from Γ to V_2: -4.15 -4.08 -4.01 -3.97 -3.87 -0.17 -0.14 0.00 0.92 0.97 1.01 1.02 1.06 1.07 1.10 1.12
0.6 of the way from Γ to V_2: -4.12 -4.09 -4.02 -3.94 -3.89 -0.17 -0.14 0.00 0.91 0.97 1.02 1.03 1.06 1.08 1.10 1.12
0.8 of the way from Γ to V_2: -4.13 -4.08 -4.02 -3.92 -3.91 -0.17 -0.14 0.00 0.90 0.97 1.02 1.04 1.06 1.07 1.10 1.12
The bands nearest the valence top, in eV from it, for the down spin:
Γ: -4.27 -4.22 -4.20 -4.10 -4.07 -3.96 -3.93 -3.88 1.01 1.15 1.38 1.54 1.61 1.66 1.68 1.73
X: -4.29 -4.24 -4.19 -4.11 -4.06 -4.00 -3.92 -3.87 1.01 1.15 1.37 1.53 1.60 1.67 1.68 1.70
Y: -4.27 -4.24 -4.18 -4.10 -4.07 -4.01 -3.91 -3.90 1.01 1.25 1.40 1.57 1.62 1.66 1.69 1.73
Z: -4.28 -4.24 -4.15 -4.09 -4.05 -3.99 -3.92 -3.90 1.01 1.15 1.38 1.51 1.62 1.67 1.70 1.72
R_2: -4.30 -4.23 -4.22 -4.21 -4.12 -3.95 -3.85 -3.78 1.00 1.18 1.40 1.58 1.61 1.66 1.67 1.75
T_2: -4.30 -4.28 -4.15 -4.11 -4.09 -4.03 -3.85 -3.83 1.01 1.25 1.40 1.59 1.66 1.69 1.70 1.72
U_2: -4.29 -4.19 -4.12 -4.09 -4.04 -4.01 -3.92 -3.88 1.00 1.12 1.33 1.53 1.61 1.65 1.68 1.71
V_2: -4.23 -4.23 -4.16 -4.12 -4.06 -3.99 -3.94 -3.89 1.01 1.21 1.40 1.56 1.62 1.67 1.70 1.72
0.2 of the way from Γ to X: -4.26 -4.22 -4.18 -4.12 -4.07 -3.98 -3.93 -3.87 1.01 1.15 1.37 1.54 1.61 1.66 1.68 1.73
0.4 of the way from Γ to X: -4.27 -4.24 -4.17 -4.14 -4.07 -4.01 -3.93 -3.86 1.01 1.15 1.37 1.54 1.61 1.66 1.69 1.72
0.6 of the way from Γ to X: -4.29 -4.27 -4.18 -4.12 -4.06 -4.01 -3.93 -3.86 1.01 1.15 1.37 1.53 1.60 1.66 1.69 1.72
0.8 of the way from Γ to X: -4.29 -4.25 -4.18 -4.11 -4.06 -4.00 -3.93 -3.87 1.01 1.15 1.37 1.53 1.60 1.67 1.69 1.71
0.2 of the way from Y to Γ: -4.28 -4.23 -4.18 -4.09 -4.05 -4.00 -3.93 -3.89 1.01 1.24 1.40 1.57 1.62 1.66 1.68 1.73
0.4 of the way from Y to Γ: -4.27 -4.23 -4.17 -4.11 -4.01 -4.00 -3.96 -3.88 1.01 1.22 1.39 1.57 1.62 1.66 1.68 1.73
0.6 of the way from Y to Γ: -4.25 -4.23 -4.17 -4.14 -4.02 -3.98 -3.97 -3.87 1.01 1.19 1.38 1.55 1.61 1.66 1.67 1.73
0.8 of the way from Y to Γ: -4.26 -4.22 -4.19 -4.11 -4.05 -3.97 -3.94 -3.88 1.01 1.16 1.38 1.54 1.61 1.66 1.68 1.73
0.2 of the way from Γ to Z: -4.27 -4.21 -4.19 -4.09 -4.08 -3.97 -3.93 -3.88 1.01 1.15 1.38 1.53 1.61 1.66 1.68 1.73
0.4 of the way from Γ to Z: -4.27 -4.19 -4.17 -4.09 -4.07 -4.00 -3.93 -3.89 1.01 1.15 1.38 1.53 1.61 1.67 1.69 1.73
0.6 of the way from Γ to Z: -4.28 -4.19 -4.17 -4.10 -4.05 -4.02 -3.92 -3.90 1.01 1.15 1.38 1.52 1.62 1.67 1.69 1.73
0.8 of the way from Γ to Z: -4.28 -4.22 -4.15 -4.09 -4.05 -4.00 -3.92 -3.90 1.01 1.15 1.38 1.51 1.62 1.67 1.70 1.73
0.2 of the way from R_2 to Γ: -4.28 -4.25 -4.21 -4.18 -4.09 -3.97 -3.87 -3.79 1.00 1.19 1.39 1.58 1.61 1.66 1.67 1.75
0.4 of the way from R_2 to Γ: -4.24 -4.22 -4.18 -4.13 -4.04 -4.01 -3.92 -3.82 1.00 1.20 1.38 1.58 1.61 1.66 1.67 1.75
0.6 of the way from R_2 to Γ: -4.24 -4.19 -4.16 -4.12 -4.03 -3.98 -3.95 -3.87 1.01 1.19 1.37 1.56 1.61 1.65 1.67 1.74
0.8 of the way from R_2 to Γ: -4.24 -4.22 -4.17 -4.12 -4.04 -3.96 -3.94 -3.90 1.01 1.16 1.37 1.54 1.61 1.66 1.68 1.73
0.2 of the way from Γ to T_2: -4.26 -4.21 -4.17 -4.10 -4.05 -3.96 -3.94 -3.90 1.01 1.16 1.38 1.54 1.61 1.66 1.68 1.73
0.4 of the way from Γ to T_2: -4.27 -4.16 -4.15 -4.11 -4.02 -4.00 -3.97 -3.89 1.01 1.19 1.38 1.55 1.62 1.66 1.68 1.73
0.6 of the way from Γ to T_2: -4.26 -4.20 -4.12 -4.10 -4.06 -4.02 -3.96 -3.84 1.01 1.23 1.38 1.57 1.64 1.67 1.69 1.73
0.8 of the way from Γ to T_2: -4.30 -4.25 -4.14 -4.10 -4.08 -4.03 -3.90 -3.82 1.01 1.25 1.39 1.58 1.65 1.68 1.69 1.72
0.2 of the way from U_2 to Γ: -4.28 -4.19 -4.14 -4.09 -4.02 -4.00 -3.93 -3.88 1.00 1.13 1.34 1.53 1.61 1.65 1.68 1.71
0.4 of the way from U_2 to Γ: -4.25 -4.20 -4.16 -4.11 -4.02 -3.99 -3.95 -3.87 1.00 1.14 1.35 1.53 1.61 1.65 1.68 1.72
0.6 of the way from U_2 to Γ: -4.23 -4.21 -4.17 -4.14 -4.05 -3.97 -3.95 -3.87 1.00 1.14 1.36 1.54 1.61 1.65 1.68 1.73
0.8 of the way from U_2 to Γ: -4.25 -4.22 -4.18 -4.12 -4.07 -3.97 -3.93 -3.87 1.01 1.15 1.37 1.54 1.61 1.66 1.68 1.73
0.2 of the way from Γ to V_2: -4.26 -4.21 -4.18 -4.12 -4.07 -3.99 -3.94 -3.86 1.01 1.16 1.38 1.54 1.61 1.66 1.68 1.73
0.4 of the way from Γ to V_2: -4.25 -4.21 -4.16 -4.13 -4.06 -3.99 -3.96 -3.86 1.01 1.17 1.38 1.56 1.60 1.66 1.68 1.72
0.6 of the way from Γ to V_2: -4.28 -4.21 -4.14 -4.11 -4.08 -4.01 -3.93 -3.88 1.01 1.19 1.39 1.57 1.59 1.67 1.69 1.73
0.8 of the way from Γ to V_2: -4.28 -4.21 -4.14 -4.11 -4.07 -4.01 -3.91 -3.90 1.01 1.20 1.40 1.57 1.61 1.67 1.69 1.72
The density of states per eV and atom, smeared by 0.1 eV, against the energy in eV from the valence top. An orbital's share counts only what lies in the atoms' spheres. Energies with no states are left out. Columns: total, O p, Sc d, Ce d, Ce f, up, down.
-8.0: 0.36 0.19 0.01 0.00 0.00 0.18 0.18
-7.8: 0.26 0.14 0.00 0.00 0.00 0.13 0.13
-7.6: 0.32 0.18 0.01 0.00 0.00 0.16 0.16
-7.4: 0.63 0.35 0.01 0.01 0.00 0.32 0.31
-7.2: 0.81 0.46 0.02 0.01 0.00 0.41 0.40
-7.0: 0.81 0.46 0.01 0.01 0.00 0.40 0.40
-6.8: 0.72 0.42 0.02 0.01 0.00 0.36 0.36
-6.6: 0.72 0.43 0.02 0.01 0.00 0.36 0.36
-6.4: 0.58 0.35 0.02 0.01 0.00 0.29 0.29
-6.2: 0.82 0.50 0.03 0.01 0.00 0.41 0.41
-6.0: 1.06 0.66 0.04 0.01 0.00 0.53 0.53
-5.8: 0.91 0.58 0.03 0.01 0.00 0.46 0.46
-5.6: 0.92 0.59 0.02 0.01 0.00 0.46 0.46
-5.4: 0.98 0.65 0.02 0.01 0.00 0.49 0.49
-5.2: 1.02 0.68 0.01 0.01 0.01 0.51 0.51
-5.0: 0.95 0.65 0.01 0.01 0.01 0.48 0.47
-4.8: 0.95 0.66 0.01 0.01 0.01 0.47 0.48
-4.6: 0.95 0.66 0.01 0.01 0.01 0.47 0.47
-4.4: 0.99 0.70 0.01 0.01 0.01 0.50 0.49
-4.2: 0.93 0.66 0.01 0.01 0.01 0.47 0.46
-4.0: 0.73 0.52 0.01 0.00 0.01 0.36 0.37
-3.8: 0.29 0.21 0.00 0.00 0.00 0.14 0.15
-3.6: 0.01 0.01 0.00 0.00 0.00 0.01 0.01
-0.4: 0.01 0.00 0.00 0.00 0.01 0.01 0.00
-0.2: 0.19 0.00 0.00 0.00 0.18 0.19 0.00
0.0: 0.16 0.00 0.00 0.00 0.15 0.16 0.00
0.2: 0.01 0.00 0.00 0.00 0.01 0.01 0.00
0.8: 0.11 0.00 0.02 0.00 0.07 0.10 0.01
1.0: 0.79 0.02 0.17 0.00 0.50 0.66 0.12
1.2: 0.67 0.02 0.16 0.00 0.39 0.54 0.12
1.4: 0.41 0.02 0.18 0.00 0.13 0.25 0.16
1.6: 0.97 0.02 0.17 0.01 0.65 0.51 0.47
1.8: 1.57 0.03 0.17 0.02 1.21 0.61 0.96
2.0: 1.30 0.04 0.22 0.02 0.88 0.35 0.94
2.2: 0.70 0.03 0.29 0.01 0.22 0.27 0.43
2.4: 0.64 0.04 0.35 0.02 0.08 0.31 0.33
2.6: 0.83 0.06 0.47 0.03 0.07 0.41 0.42
2.8: 0.89 0.05 0.41 0.03 0.21 0.33 0.55
3.0: 0.50 0.03 0.14 0.06 0.13 0.22 0.29
3.2: 0.35 0.03 0.07 0.09 0.02 0.19 0.17
3.4: 0.43 0.04 0.08 0.10 0.01 0.21 0.23
3.6: 0.43 0.04 0.09 0.09 0.01 0.21 0.22
3.8: 0.39 0.03 0.09 0.08 0.01 0.17 0.21
4.0: 0.40 0.04 0.11 0.08 0.01 0.21 0.19
4.2: 0.52 0.05 0.15 0.09 0.01 0.25 0.27
4.4: 0.51 0.04 0.19 0.08 0.01 0.25 0.26
4.6: 0.55 0.05 0.22 0.09 0.00 0.30 0.25
4.8: 0.58 0.06 0.24 0.10 0.00 0.28 0.30
5.0: 0.39 0.05 0.12 0.07 0.00 0.16 0.23
5.2: 0.29 0.04 0.08 0.05 0.00 0.14 0.15
5.4: 0.38 0.05 0.08 0.09 0.00 0.19 0.18
5.6: 0.42 0.06 0.06 0.11 0.01 0.20 0.22
5.8: 0.39 0.05 0.03 0.10 0.01 0.20 0.19
6.0: 0.37 0.06 0.03 0.07 0.00 0.18 0.19
6.2: 0.33 0.06 0.02 0.04 0.00 0.16 0.17
6.4: 0.35 0.06 0.02 0.06 0.00 0.17 0.17
6.6: 0.37 0.06 0.02 0.06 0.00 0.18 0.19
6.8: 0.37 0.07 0.02 0.06 0.00 0.19 0.19
7.0: 0.33 0.06 0.01 0.05 0.00 0.17 0.16
7.2: 0.33 0.06 0.01 0.05 0.00 0.16 0.17
7.4: 0.33 0.06 0.01 0.05 0.00 0.17 0.16
7.6: 0.31 0.05 0.01 0.04 0.00 0.15 0.16
7.8: 0.26 0.04 0.01 0.03 0.00 0.13 0.13
8.0: 0.29 0.05 0.01 0.03 0.00 0.14 0.15
8.2: 0.17 0.02 0.00 0.02 0.00 0.08 0.09
8.4: 0.24 0.03 0.01 0.02 0.00 0.12 0.12
8.6: 0.32 0.05 0.01 0.02 0.00 0.17 0.16
8.8: 0.40 0.06 0.01 0.02 0.00 0.19 0.20
9.0: 0.35 0.05 0.01 0.01 0.00 0.18 0.17
9.2: 0.34 0.05 0.01 0.01 0.00 0.17 0.17
9.4: 0.39 0.06 0.01 0.02 0.00 0.19 0.20
9.6: 0.34 0.05 0.01 0.01 0.00 0.17 0.17
9.8: 0.40 0.06 0.01 0.02 0.00 0.20 0.20
10.0: 0.44 0.07 0.01 0.02 0.00 0.22 0.22
10.2: 0.38 0.05 0.01 0.01 0.00 0.20 0.19

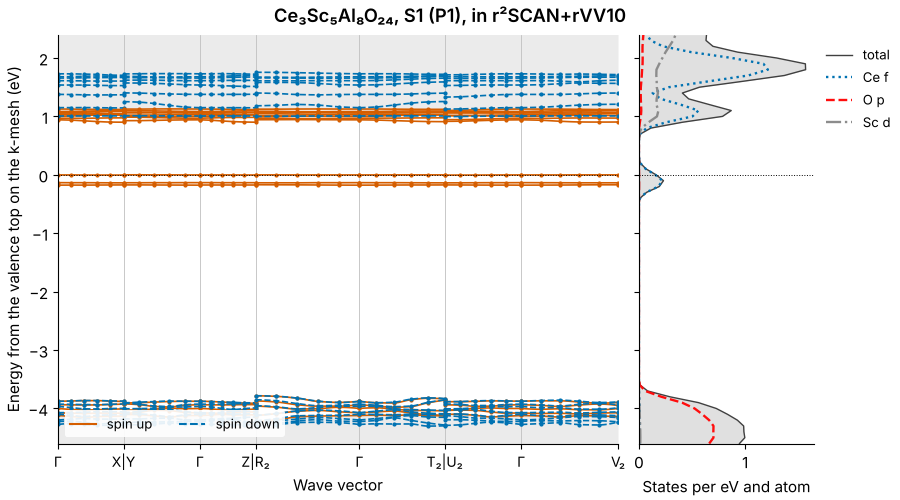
Bands and density of states of S1, in its cell of 40 atoms. The gap is 0.90 eV and direct to within 0.005 eV. The valence top lies at k = (0.50, 0.00, 0.00) in the calculated cell's axes with most weight on Ce f, and the conduction bottom at k = (0.00, 0.00, 0.50) in the calculated cell's axes with most on Ce f. Dots are calculated levels and lines join them in order of energy; only 16 bands round the valence top were kept for each spin, and any others lie in the grey areas.

S35, an ordered state of polymorph S33, has 40 atoms in the cell that was calculated.
Its relaxation, from the learned potential's structure, with the volume in Å³/atom, the pressure in GPa, the largest force in eV/Å and the energy in meV/atom above the last step's:
11.909 +0.66 0.264 +0.47
11.942 +0.02 0.053 +0.01
11.948 -0.07 0.036 0.00
Relaxed:
P1; a 6.768, b 7.779, c 9.495, α 102.3, β 101.3, γ 91.3
Ce 0.818 0.220 0.041
Ce 0.814 0.712 0.535
Ce 0.181 0.286 0.471
Sc 0.414 0.426 0.837
Sc 0.238 0.779 0.969
Sc 0.419 0.916 0.320
Sc 0.600 0.083 0.672
Sc 0.108 0.585 0.244
Al 0.588 0.570 0.179
Al 0.301 0.208 0.086
Al 0.121 0.045 0.746
Al 0.885 0.934 0.254
Al 0.707 0.805 0.916
Al 0.317 0.703 0.602
Al 0.890 0.465 0.769
Al 0.694 0.296 0.417
O 0.203 0.827 0.741
O 0.108 0.131 0.929
O 0.137 0.512 0.874
O 0.481 0.351 0.048
O 0.622 0.995 0.859
O 0.299 0.178 0.695
O 0.699 0.803 0.296
O 0.380 0.008 0.129
O 0.513 0.682 0.956
O 0.834 0.530 0.132
O 0.904 0.890 0.068
O 0.833 0.160 0.302
O 0.166 0.325 0.213
O 0.115 0.600 0.455
O 0.128 0.911 0.346
O 0.484 0.832 0.539
O 0.614 0.477 0.345
O 0.338 0.673 0.171
O 0.711 0.328 0.815
O 0.400 0.506 0.645
O 0.509 0.163 0.458
O 0.880 0.018 0.632
O 0.880 0.390 0.577
O 0.812 0.679 0.779
Ce has 7 or 8 O at 2.35–2.70 Å; Sc has 4 to 6 O at 1.94–2.27 Å; Al has 4 or 5 O at 1.73–1.95 Å.
By those neighbours, the Ce polyhedra share edges with one another and form isolated groups; the Sc polyhedra share corners and edges with one another and form chains; the Al polyhedra share corners with one another and form sheets. All the bonds between cations and anions together form a three-dimensional network.

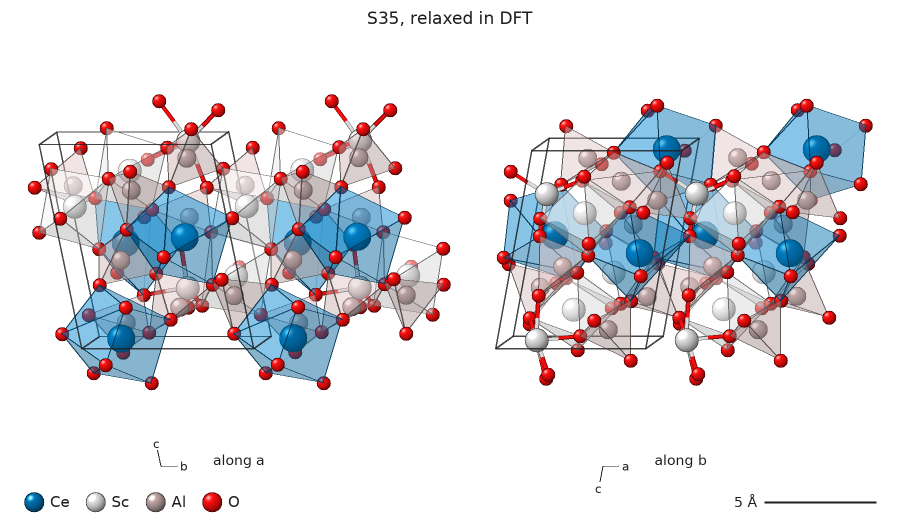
S35, relaxed in DFT, seen along a (left) and along b (right), with its conventional cell outlined. Polyhedra are drawn round Ce, Sc and Al where four to nine neighbours enclose it.

Volume 11.95 Å³/atom. Energy +29.2 meV/atom above DFT's lowest, where the learned potential had +33.9 above its own lowest of these.
On the final k-mesh, 4×3×3, the largest force is 0.035 eV/Å.
The gap is 0.68 eV, and direct to within 0.005 eV.
The valence top lies at k = (0.500, 0.000, 0.000) in the calculated cell's axes in the up spin, and is 98% Ce f. Its inverse masses along x, y and z are 0.00, 0.02 and 0.02 per electron mass.
The conduction bottom lies at k = (0.250, 0.333, 0.000) in the calculated cell's axes in the up spin, and is 96% Ce f. Its inverse masses along x, y and z are 0.01, 0.02 and 0.01 per electron mass.
The net moment's size is 3.00 μB for the 40 atoms, with Ce 0.89 in the atoms' spheres.
The relaxation and the bands in r²SCAN+rVV10 took 451.83 CPU core-hours.
The density of states per eV and atom, smeared by 0.1 eV, against the energy in eV from the valence top. An orbital's share counts only what lies in the atoms' spheres. Energies with no states are left out. Columns: total, O p, Sc d, Ce d, Ce f, up, down.
-8.0: 0.28 0.15 0.00 0.00 0.00 0.14 0.14
-7.8: 0.30 0.16 0.01 0.00 0.00 0.15 0.15
-7.6: 0.39 0.21 0.01 0.00 0.00 0.19 0.19
-7.4: 0.57 0.31 0.01 0.01 0.00 0.29 0.28
-7.2: 0.75 0.42 0.01 0.01 0.00 0.37 0.37
-7.0: 0.73 0.42 0.01 0.01 0.00 0.37 0.37
-6.8: 0.64 0.37 0.01 0.01 0.00 0.32 0.32
-6.6: 0.69 0.41 0.02 0.01 0.00 0.35 0.34
-6.4: 0.76 0.46 0.02 0.01 0.00 0.38 0.38
-6.2: 0.80 0.48 0.02 0.01 0.00 0.40 0.40
-6.0: 0.87 0.54 0.03 0.01 0.00 0.44 0.44
-5.8: 0.96 0.61 0.03 0.01 0.00 0.48 0.48
-5.6: 0.92 0.60 0.03 0.01 0.00 0.46 0.46
-5.4: 0.98 0.64 0.02 0.01 0.00 0.49 0.49
-5.2: 0.92 0.62 0.02 0.01 0.00 0.46 0.46
-5.0: 0.95 0.65 0.02 0.01 0.01 0.48 0.47
-4.8: 0.96 0.66 0.02 0.01 0.01 0.48 0.48
-4.6: 1.03 0.72 0.01 0.01 0.01 0.51 0.51
-4.4: 0.95 0.67 0.01 0.01 0.01 0.47 0.48
-4.2: 0.80 0.57 0.01 0.01 0.01 0.40 0.40
-4.0: 0.77 0.56 0.01 0.01 0.01 0.38 0.39
-3.8: 0.58 0.42 0.01 0.00 0.00 0.28 0.29
-3.6: 0.09 0.07 0.00 0.00 0.00 0.04 0.05
-0.6: 0.02 0.00 0.00 0.00 0.02 0.02 0.00
-0.4: 0.09 0.00 0.00 0.00 0.09 0.09 0.00
-0.2: 0.04 0.00 0.00 0.00 0.04 0.04 0.00
0.0: 0.20 0.00 0.00 0.00 0.19 0.20 0.00
0.2: 0.02 0.00 0.00 0.00 0.02 0.02 0.00
0.6: 0.11 0.00 0.00 0.00 0.10 0.11 0.00
0.8: 0.24 0.00 0.00 0.00 0.22 0.24 0.00
1.0: 0.26 0.01 0.05 0.00 0.17 0.23 0.03
1.2: 0.80 0.02 0.18 0.01 0.49 0.64 0.16
1.4: 0.90 0.02 0.20 0.01 0.55 0.51 0.39
1.6: 0.78 0.02 0.14 0.01 0.52 0.25 0.53
1.8: 1.18 0.03 0.16 0.02 0.85 0.56 0.61
2.0: 1.28 0.03 0.19 0.02 0.88 0.39 0.89
2.2: 0.73 0.03 0.24 0.02 0.29 0.25 0.48
2.4: 0.81 0.05 0.40 0.03 0.13 0.38 0.43
2.6: 0.83 0.05 0.43 0.03 0.11 0.38 0.45
2.8: 0.65 0.05 0.30 0.04 0.09 0.31 0.35
3.0: 0.62 0.04 0.20 0.06 0.14 0.25 0.37
3.2: 0.50 0.04 0.16 0.08 0.04 0.24 0.26
3.4: 0.42 0.04 0.12 0.07 0.01 0.20 0.22
3.6: 0.46 0.04 0.14 0.08 0.01 0.23 0.23
3.8: 0.47 0.04 0.14 0.09 0.01 0.24 0.23
4.0: 0.48 0.04 0.14 0.10 0.01 0.25 0.23

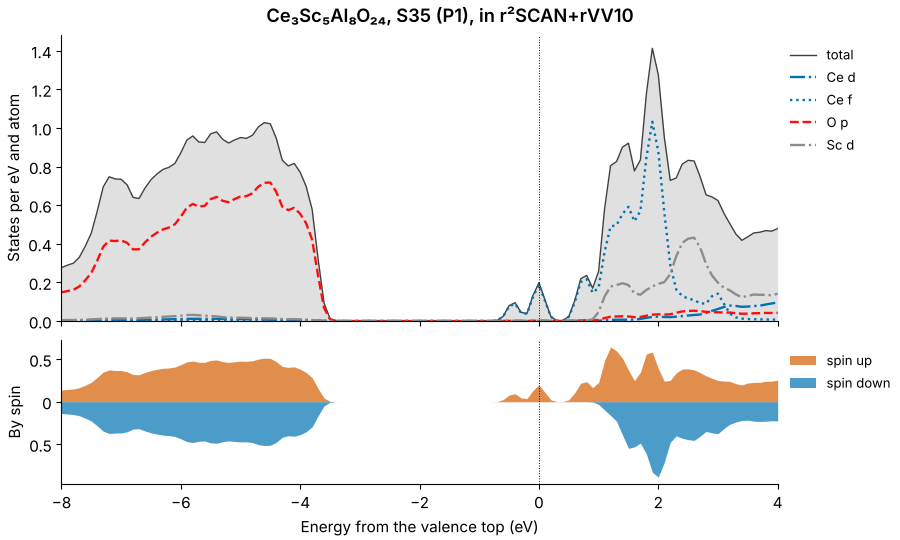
Density of states of S35, smeared by 0.1 eV. The gap on the k-mesh is 0.68 eV. The valence top has most weight on Ce f, and the conduction bottom on Ce f. No bands along a path were calculated for this cell of 40 atoms.

S5, an ordered state, assigned to no polymorph, has 40 atoms in the cell that was calculated.
Its relaxation, from the learned potential's structure, with the volume in Å³/atom, the pressure in GPa, the largest force in eV/Å and the energy in meV/atom above the last step's:
9.960 -0.05 0.027 +0.01
9.958 +0.02 0.012 0.00
Relaxed:
Pm; a 7.374, b 7.243, c 7.459, α 90.0, β 90.1, γ 90.0
Ce 1b 0.495 0.500 0.994
Ce 1a 0.001 0.000 0.494
Ce 1a 0.973 0.000 0.993
Sc 1b 0.989 0.500 0.066
Sc 1a 0.429 0.000 0.000
Sc 1a 0.495 0.000 0.573
Sc 1b 0.064 0.500 0.499
Sc 1b 0.524 0.500 0.495
Al 2c 0.746 0.259 0.743
Al 2c 0.256 0.248 0.252
Al 2c 0.729 0.247 0.252
Al 2c 0.240 0.257 0.748
O 2c 0.286 0.196 0.497
O 1a 0.776 0.000 0.743
O 2c 0.492 0.211 0.177
O 1b 0.293 0.500 0.687
O 2c 0.797 0.291 0.995
O 1b 0.690 0.500 0.267
O 2c 0.996 0.303 0.294
O 1b 0.295 0.500 0.303
O 1b 0.681 0.500 0.721
O 2c 0.491 0.800 0.798
O 1a 0.209 0.000 0.200
O 2c 0.197 0.696 0.996
O 2c 0.993 0.711 0.682
O 2c 0.669 0.230 0.496
O 1a 0.790 0.000 0.243
O 1a 0.212 0.000 0.786
Ce has 8 to 12 O at 2.30–2.76 Å; Sc has 6 or 7 O at 2.04–2.42 Å; Al has 6 O at 1.82–2.03 Å.
By those neighbours, the Ce polyhedra share corners and edges with one another and form a three-dimensional network; the Sc polyhedra share corners and edges with one another and form chains; the Al polyhedra share corners with one another and form a three-dimensional network. All the bonds between cations and anions together form a three-dimensional network.

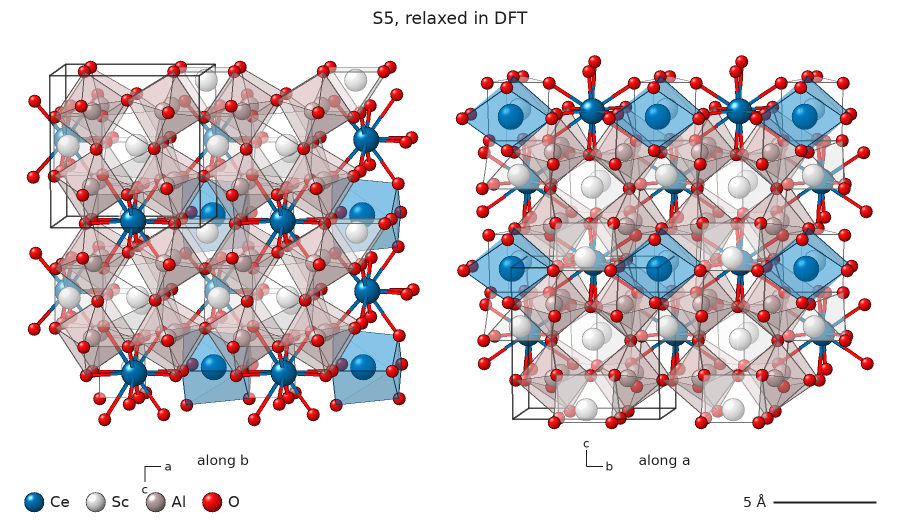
S5, relaxed in DFT, seen along b (left) and along a (right), with its conventional cell outlined. Polyhedra are drawn round Ce, Sc and Al where four to nine neighbours enclose it.

Volume 9.96 Å³/atom. Energy +2.5 meV/atom above DFT's lowest, where the learned potential had +21.4 above its own lowest of these.
On the final k-mesh, 3×3×3, the largest force is 0.011 eV/Å.
The gap is 0.46 eV, and the smallest direct one 0.48 eV.
The valence top lies at k = (0.000, 0.000, 0.000) in the calculated cell's axes in the up spin, and is 98% Ce f. Its inverse masses along x, y and z are 0.00, 0.16 and 0.02 per electron mass.
The conduction bottom lies at k = (0.333, 0.333, 0.333) in the calculated cell's axes in the up spin, and is 98% Ce f. Its inverse masses along x, y and z are 0.00, 0.02 and 0.01 per electron mass.
The net moment's size is 3.00 μB for the 40 atoms, with Ce 0.89 in the atoms' spheres.
The relaxation and the bands in r²SCAN+rVV10 took 10950 s on 60 CPU cores (Intel(R) Xeon(R) Processor), not counting earlier runs of it.
The density of states per eV and atom, smeared by 0.1 eV, against the energy in eV from the valence top. An orbital's share counts only what lies in the atoms' spheres. Energies with no states are left out. Columns: total, O p, Sc d, Ce d, Ce f, up, down.
-8.0: 0.59 0.33 0.01 0.01 0.00 0.30 0.30
-7.8: 0.43 0.24 0.01 0.00 0.00 0.21 0.21
-7.6: 0.64 0.36 0.01 0.01 0.00 0.32 0.32
-7.4: 0.67 0.38 0.01 0.01 0.00 0.34 0.34
-7.2: 0.63 0.36 0.01 0.01 0.00 0.31 0.31
-7.0: 0.56 0.33 0.01 0.01 0.00 0.28 0.28
-6.8: 0.65 0.39 0.01 0.01 0.00 0.33 0.32
-6.6: 0.70 0.42 0.02 0.01 0.00 0.35 0.35
-6.4: 0.62 0.38 0.02 0.01 0.00 0.31 0.31
-6.2: 0.65 0.41 0.02 0.01 0.00 0.32 0.33
-6.0: 0.60 0.39 0.02 0.01 0.00 0.30 0.30
-5.8: 0.64 0.43 0.02 0.01 0.00 0.32 0.32
-5.6: 0.73 0.49 0.02 0.01 0.00 0.36 0.36
-5.4: 0.82 0.56 0.02 0.01 0.00 0.41 0.41
-5.2: 0.97 0.68 0.03 0.01 0.01 0.49 0.49
-5.0: 1.02 0.72 0.02 0.01 0.01 0.51 0.51
-4.8: 1.04 0.75 0.02 0.01 0.01 0.52 0.52
-4.6: 1.03 0.75 0.02 0.01 0.01 0.51 0.51
-4.4: 0.94 0.70 0.01 0.01 0.01 0.47 0.47
-4.2: 0.71 0.53 0.01 0.01 0.01 0.36 0.35
-4.0: 0.25 0.19 0.00 0.00 0.00 0.11 0.13
-3.8: 0.01 0.01 0.00 0.00 0.00 0.00 0.01
-0.8: 0.01 0.00 0.00 0.00 0.01 0.01 0.00
-0.6: 0.13 0.00 0.00 0.00 0.13 0.13 0.00
-0.4: 0.11 0.00 0.00 0.00 0.10 0.11 0.00
-0.2: 0.02 0.00 0.00 0.00 0.02 0.02 0.00
0.0: 0.10 0.00 0.00 0.00 0.09 0.10 0.00
0.2: 0.01 0.00 0.00 0.00 0.01 0.01 0.00
0.4: 0.16 0.00 0.00 0.00 0.15 0.16 0.00
0.6: 0.42 0.01 0.01 0.00 0.39 0.42 0.00
0.8: 0.20 0.00 0.02 0.00 0.16 0.19 0.01
1.0: 0.59 0.02 0.22 0.01 0.22 0.37 0.22
1.2: 1.00 0.03 0.36 0.01 0.42 0.49 0.51
1.4: 1.49 0.05 0.48 0.01 0.73 0.65 0.84
1.6: 1.53 0.05 0.44 0.01 0.82 0.70 0.83
1.8: 1.20 0.04 0.33 0.01 0.67 0.53 0.66
2.0: 0.95 0.04 0.36 0.01 0.41 0.37 0.58
2.2: 0.51 0.03 0.24 0.01 0.15 0.19 0.32
2.4: 0.63 0.04 0.27 0.02 0.20 0.24 0.39
2.6: 0.71 0.05 0.36 0.03 0.14 0.30 0.41
2.8: 0.46 0.04 0.24 0.03 0.07 0.19 0.27
3.0: 0.23 0.02 0.07 0.03 0.06 0.09 0.13
3.2: 0.31 0.03 0.15 0.05 0.01 0.16 0.15
3.4: 0.46 0.05 0.25 0.05 0.01 0.22 0.24
3.6: 0.31 0.03 0.16 0.04 0.00 0.16 0.15
3.8: 0.38 0.04 0.17 0.07 0.00 0.20 0.18

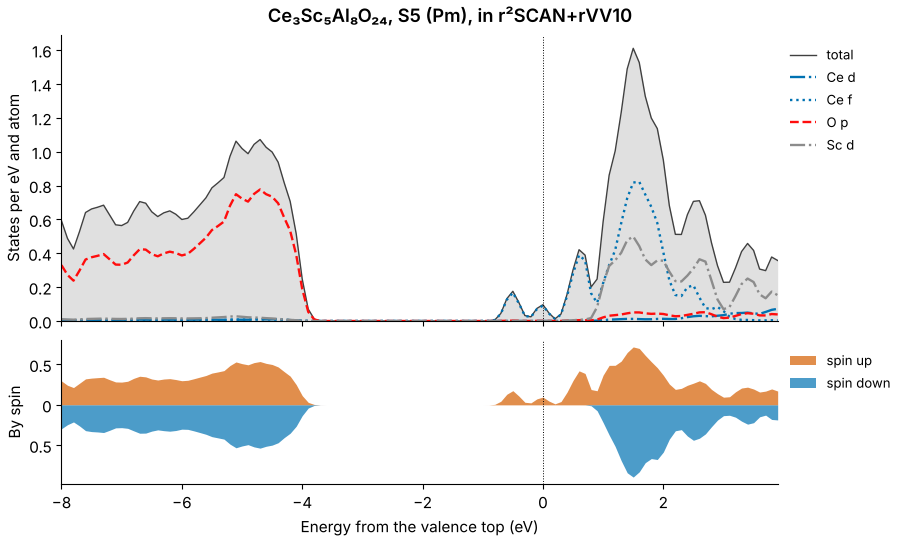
Density of states of S5, smeared by 0.1 eV. The gap on the k-mesh is 0.46 eV. The valence top has most weight on Ce f, and the conduction bottom on Ce f. No bands along a path were calculated for this cell of 40 atoms.
